# The statistical mechanics of ErAs3O9

The nominal charges in ErAs3O9 are Er +3, As +5 and O -2. This works out the orderings within each of its polymorphs, which polymorph is lowest at each temperature, and whether it would split into other compounds. These energies come from a learned interatomic potential, not from DFT, and are for static structures at zero pressure. Heights are in meV per atom above the lowest state that the search found. A structure is given by its space group, its conventional cell in Å and degrees, and one atom of each site, with its Wyckoff position and fractional coordinates. Wave vectors and meshes refer to the primitive cell that was calculated, which isn't always the one printed. An atom's neighbours are those within 1.2 times the distance of its nearest, with each distance scaled by the two atoms' covalent radii, and any within the sum of those radii.

## Exchanges

The energy in eV to exchange two atoms and relax, from the cheapest to the dearest exchange tried:
In S1, in a cell of 52 atoms: As with Er, 5.28.
In S2, in a cell of 52 atoms: As with Er, 5.31 to 5.57.
In S3, in a cell of 52 atoms: As with Er, 4.98 to 5.50.
In S4, in a cell of 52 atoms: As with Er, 7.48.
In S5, in a cell of 52 atoms: As with Er, 5.10 to 7.73.
In S6, in a cell of 52 atoms: As with Er, 7.59.
In S7, in a cell of 52 atoms: As with Er, 4.52 to 7.80.
In S8, in a cell of 52 atoms: As with Er, 7.14.
In S9, in a cell of 52 atoms: As with Er, 4.70 to 7.89.
In S10, in a cell of 52 atoms: As with Er, 5.70 to 7.44.
In S11, in a cell of 52 atoms: As with Er, 6.70 to 8.58.
In S12, in a cell of 52 atoms: As with Er, 4.39 to 7.73.

## Competing phases

32 phases of these elements were relaxed in the same potential. They are known or predicted structures, some with an element swapped. The lowest mixture of them with the composition ErAs3O9, by shares of the atoms, with formation energies in eV per atom:
0.5385 of As2O5 (P212121), -1.3106
0.4615 of ErAsO4 (I41/a), -2.7127
The mixture's formation energy is -1.9578 and that of the lowest state of ErAs3O9 is -1.9257 eV per atom, so the crystal lies 32.1 meV/atom above the mixture at 0 K, without zero-point energy. At 0 K in this potential, ErAs3O9 is unstable against decomposition into As2O5 and ErAsO4. A competing phase that the list lacks would raise that height.

Other phases, with the space group that each started in, its formation energy in eV per atom and its height in meV per atom above that mixture's plane, which isn't unique, as the mixture has fewer phases than elements:
AsO2 (Pnma) -1.330, 0
As2O5 (P43212) -1.310, 0
As2O5 (P41212) -1.310, 0
ErAsO4 (I41/amd) -2.707, +6
As2O3 (Fd-3m) -1.346, +12
As2O3 (P21/c) -1.339, +19
As2O3 (P21/c) -1.336, +22
As4O7 (P21/c) -1.303, +40
AsO2 (C2/c) -1.282, +48
ErAsO4 (P21/c) -2.660, +53
AsO2 (C2/c) -1.248, +82
Er2As4O9 (P-1) -2.296, +168
Er3As5O12 (I-43m) -2.388, +215
O2 (C2/m) 0.000, +1192
O2 (P41212) 0.001, +1192
As (R-3m) 0.000, +1608
As (Cmce) 0.004, +1612
ErAsO (Imm2) -2.544, +1690
As (Pm-3m) 0.123, +1730
ErAs (Fm-3m) -1.726, +4029
Er (P63/mmc) 0.000, +9901
Er (R-3m) 0.008, +9909
Er (P63/mmc) 0.013, +9914
Er (Fm-3m) 0.029, +9931

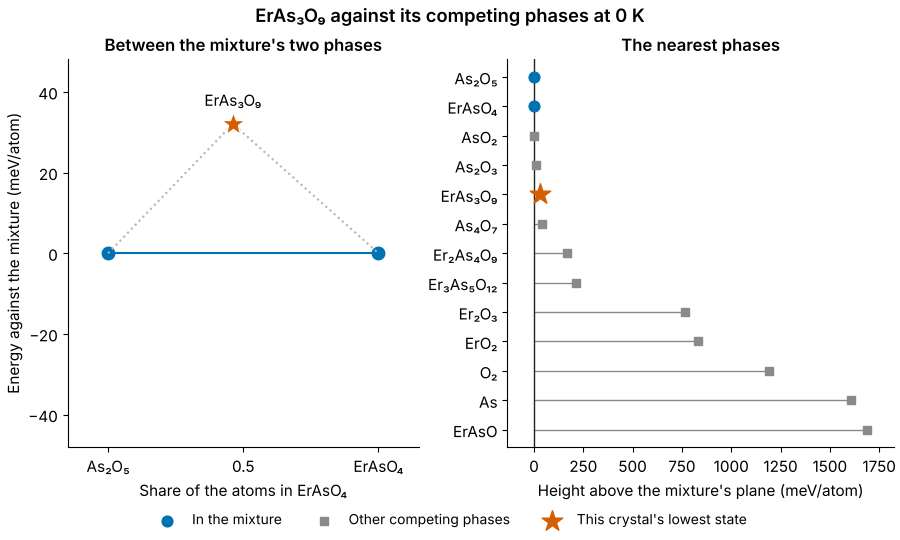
At 0 K the lowest state of ErAs3O9 lies 32.1 meV/atom above the lowest mixture of the competing phases that were tried, which by shares of the atoms is 54% As2O5 and 46% ErAsO4. On the right, the lowest form of each nearby phase is set against a plane through the mixture's energies. With fewer phases than elements that plane isn't unique, so the other phases' heights depend on its choice.

## The polymorphs against temperature

A polymorph is one ordered structure, or one framework with all its orderings, and states of nearly the same structure count as one. Its free energy is its static energy, with the free energy of its own orderings if it has any, plus harmonic vibrations, which for a framework are interpolated between those of up to three orderings. The symmetry copies of a framework's lowest ordering don't count as entropy in it. Polymorphs don't mix: at each temperature the crystal takes the one of lowest free energy. The harmonic estimate flatters floppy frameworks, above all when hot, and knows nothing of melting. Orderings are worked out for only a few frameworks at most, so any other polymorph has no entropy of mixing, and its free energy is an upper bound.

The polymorphs in order of free energy at 300 K, with the space group (at a tolerance of its own, so it can differ from the other tables') and the volume in Å³/atom of the lowest state, and the energy in meV per atom above the products: static, and then the free energy at 100, 300, 600 and 900 K:
S12, Pna21, 15.64: +48.7; +42.2, +33.3, +19.8, +6.5 (soft modes, so its free energy is rough)
S2, P-3m1, 11.27: +32.3; +33.6, +34.4, +38.8, +43.6
S1, R-3m, 11.35: +32.1; +33.4, +34.4, +39.2, +44.4
S13, P-1, 15.27: +50.3; +43.7, +34.8, +21.2, +7.9 (soft modes, so its free energy is rough)
S3, R-3m, 11.31: +33.2; +34.8, +36.4, +42.0, +48.1
S15, P1, 15.67: +53.6; +46.8, +37.4, +23.1, +8.9 (soft modes, so its free energy is rough)
S4, P-3m1, 11.27: +36.5; +38.3, +39.9, +45.7, +51.9
S14, P-3, 15.54: +53.1; +47.5, +40.0, +28.9, +18.0 (soft modes, so its free energy is rough)
S5, R-3m, 11.23: +37.2; +38.9, +40.3, +45.7, +51.6
S6, P-3m1, 11.27: +37.6; +39.1, +40.6, +46.2, +52.1
S7, R-3m, 11.27: +38.2; +39.6, +41.1, +46.6, +52.4
S11, P212121, 12.05: +47.2; +45.4, +43.0, +40.9, +39.1 (soft modes, so its free energy is rough)
S22, P1, 15.82: +60.7; +53.5, +43.6, +28.5, +13.6 (soft modes, so its free energy is rough)
S8, R-3m, 11.19: +41.0; +42.6, +43.8, +49.0, +54.6
S9, P2/m, 11.25: +41.2; +42.6, +44.0, +49.4, +55.0
S21, P21/c, 15.61: +60.5; +53.7, +44.2, +29.9, +15.9 (soft modes, so its free energy is rough)
S19, Cc, 15.72: +60.2; +53.4, +44.3, +30.5, +16.8 (soft modes, so its free energy is rough)
S23, P-1, 15.94: +61.2; +54.1, +44.4, +29.6, +15.1 (soft modes, so its free energy is rough)
S29, Pc, 15.80: +62.9; +55.8, +46.1, +31.1, +16.3 (soft modes, so its free energy is rough)
S31, P1, 15.85: +63.5; +56.2, +46.2, +31.0, +15.9 (soft modes, so its free energy is rough)
S33, P1, 15.92: +63.6; +56.4, +46.4, +31.1, +16.1 (soft modes, so its free energy is rough)
S10, P21/m, 11.27: +43.8; +45.2, +46.6, +52.0, +57.6
S36, P1, 15.94: +63.9; +56.6, +46.7, +31.6, +16.6 (soft modes, so its free energy is rough)
S42, P1, 15.96: +65.2; +57.9, +47.6, +32.0, +16.5 (soft modes, so its free energy is rough)
S30, C2221, 13.74: +63.2; +56.7, +48.4, +35.6, +23.0 (soft modes, so its free energy is rough)

Would ErAs3O9 split into other compounds? At each temperature in K, its lowest polymorph, that polymorph's free energy in meV per atom above the products', so that it splits where this is positive, and the reaction:
0 (static): S1, +32.1; ErAs3O9 → As2O5 + ErAsO4
100: S1, +33.4; ErAs3O9 → As2O5 + ErAsO4
200: S1, +33.7; ErAs3O9 → As2O5 + ErAsO4
300: S12, +33.3; ErAs3O9 → As2O5 + ErAsO4
450: S12, +26.4; ErAs3O9 → As2O5 + ErAsO4
600: S12, +19.8; ErAs3O9 → As2O5 + ErAsO4
750: S12, +13.1; ErAs3O9 → As2O5 + ErAsO4
900: S12, +6.5; ErAs3O9 → As2O5 + ErAsO4

In this potential, at 100, 200, 300, 450, 600, 750 and 900 K ErAs3O9 is unstable, and would split into As2O5 and ErAsO4. The products are the lowest mixture of the competing phases at each temperature, as ordered harmonic solids or ideal gases at 1 bar. There are no liquids, so a temperature at which a gas appears is rough. They form no solid solutions, which flatters a hot crystal. Nothing here says how fast it would split. Among the products at 0 K, ErAsO4 came from a known structure with an element swapped.

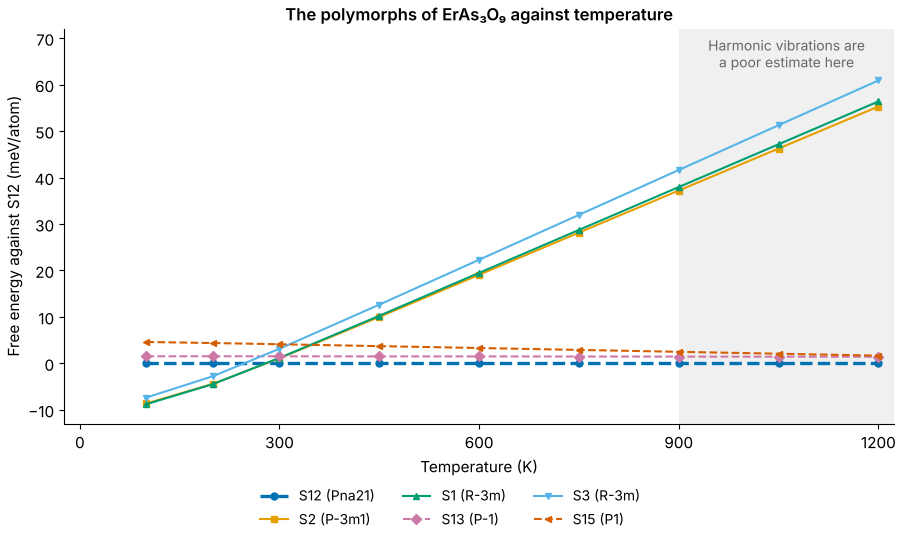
The free energies of the 6 polymorphs that come nearest to the lowest at some temperature up to 900 K, each with harmonic vibrations and any orderings of its own. The lowest is S1 from 100 to 200 K and S12 from 300 to 900 K. The next is S2 at 300 K, 1.1 meV/atom higher, and S13 at 900 K, 1.5 meV/atom higher. Dashed lines are rough: S12, S13 and S15 owe much to soft modes, where the harmonic estimate is poor.

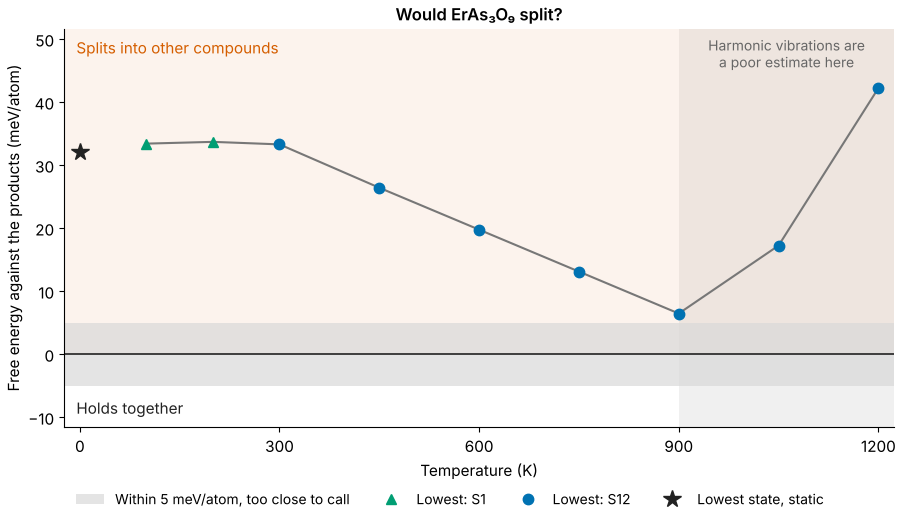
The free energy of the lowest polymorph against the lowest products at each temperature, in the learned potential with harmonic vibrations on both sides. It lies at +33.3 meV/atom at 300 K and +6.5 at 900 K. S12 owes much to soft modes, where the harmonic estimate is poor. The products are As2O5 and ErAsO4 at 300 K, and the same at 900 K. By 1200 K they are ErAsO4, As4O6 gas and O2 gas. They form no solid solutions, and nothing is allowed to melt.
